# The search for the structures of Ga3CoCl6

The nominal charges in Ga3CoCl6 are Ga +1, Co +3 and Cl -1. A search relaxed 41562 starts, in cells of up to 60 atoms, and found 4334 distinct states, numbered from the lowest. These energies come from a learned interatomic potential, not from DFT, and are for static structures at zero pressure. They are in meV per atom above the lowest state. A structure is given by its space group, its conventional cell in Å and degrees, and one atom of each site, with its Wyckoff position and fractional coordinates. Wave vectors and meshes refer to the primitive cell that was calculated, which isn't always the one printed. An atom's neighbours are those within 1.2 times the distance of its nearest, with each distance scaled by the two atoms' covalent radii, and any within the sum of those radii.

## The course of the search

Of the states, 7 lie within 5 meV/atom of the lowest, 37 within 10, 645 within 25, 2187 within 50 and 3304 within 100. After the first search, 3 more lineages each began from starts of their own, and then all were merged. Before the merger the first search ended at 0.0 meV/atom, and the others at +6.3, +3.7 and +5.3. No start reached the lowest state directly: it came from changing or reordering another, so a lower state may well exist. Within 50 meV/atom of it, starts reached 2181 states, 1595 of them only once and 170 twice. By the Chao1 estimate about 7434 more in that range were missed.

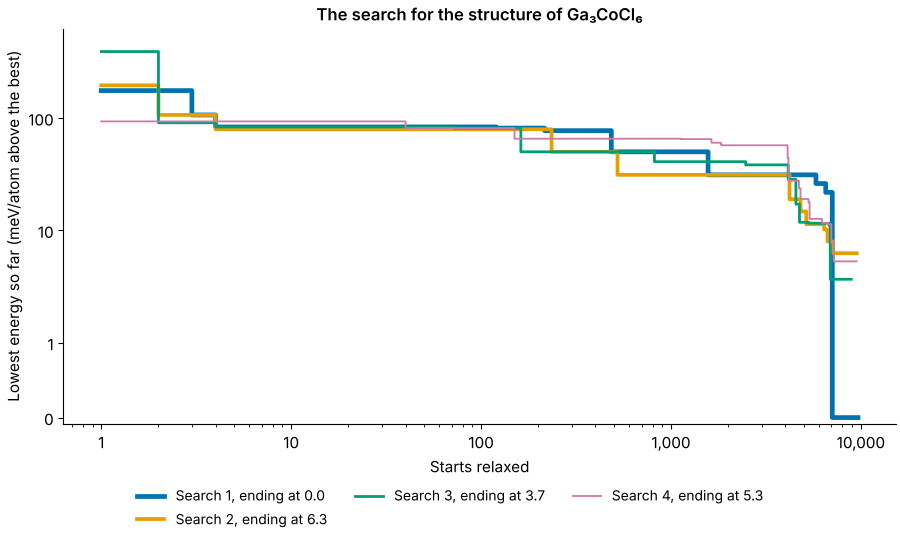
The lowest energy against the number of starts in 4 independent searches, which ended at 0.0, 6.3, 3.7 and 5.3 meV/atom above the lowest state. They were then merged, and 3,960 more starts, not shown, found nothing lower. The energy axis is linear up to 1 meV/atom and logarithmic above.

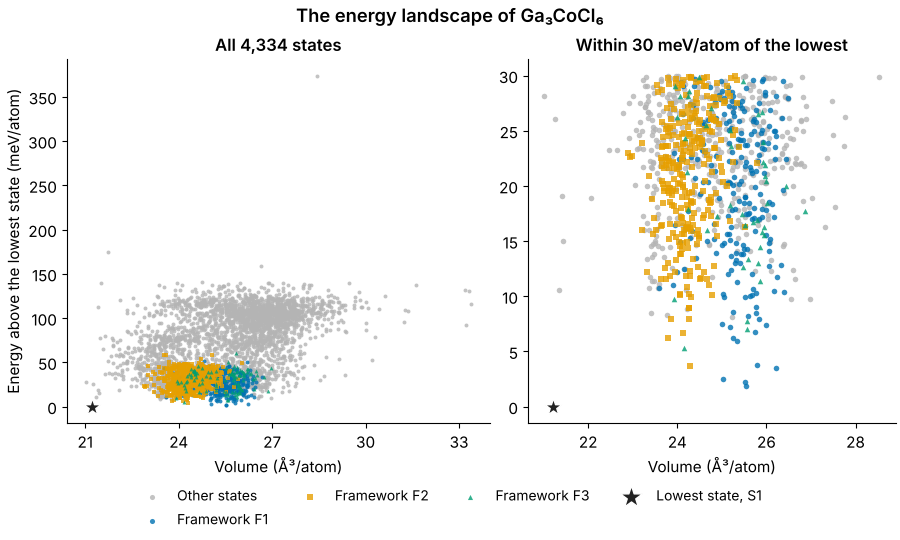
The energy and volume of the 4,334 states that the search relaxed fully, of which 982 lie within 30 meV/atom of the lowest. The lowest, S1, has space group R3 and 21.21 Å³/atom. Only the lower starts were followed to the end, so high states are under-counted. A framework's colour marks any state that loosely matches its geometry, in a cell of any size.

## The low-lying structures

S1, with 10 atoms in the cell that was calculated:
R3; a 9.512, b 9.512, c 8.119, α 90.0, β 90.0, γ 120.0
Ga 9b 0.831 0.547 0.326
Co 3a 0.000 0.000 0.162
Cl 9b 0.779 0.979 0.711
Cl 9b 0.829 0.785 0.335
Ga has 3 Cl at 2.27–2.39 Å; Co has 3 Cl at 2.34 Å; Ga–Co contacts of 2.30 Å.
Volume 21.21 Å³/atom. Energy 0.0 meV/atom.
By those neighbours, the Ga polyhedra share corners with one another and form chains; no two Co share an anion. All the bonds between cations and anions together form a three-dimensional network.

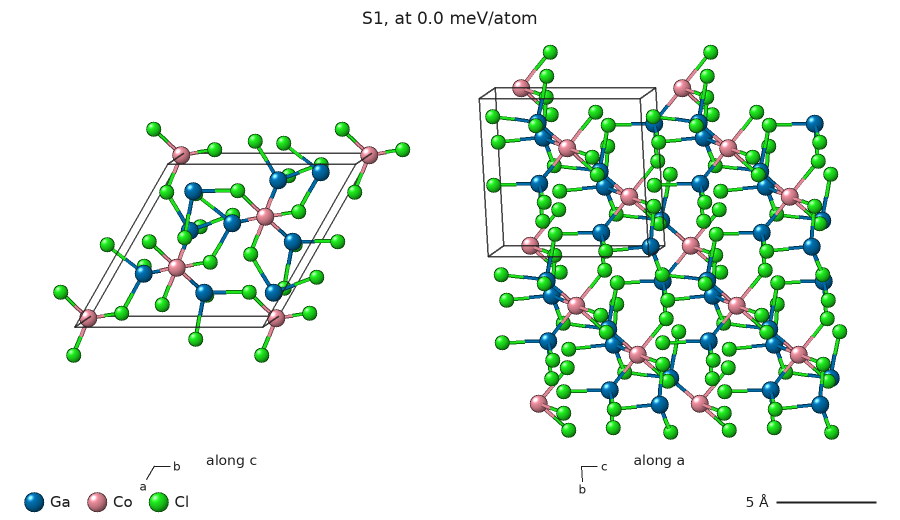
S1, at 0.0 meV/atom, seen along c (left) and along a (right), with its conventional cell outlined.

S2, with 40 atoms in the cell that was calculated:
P1; a 7.660, b 9.635, c 14.806, α 103.2, β 92.1, γ 105.1
Ga 0.947 0.447 0.174
Ga 0.274 0.863 0.111
Ga 0.263 0.491 0.029
Ga 0.923 0.235 0.962
Ga 0.944 0.518 0.875
Ga 0.655 0.397 0.999
Ga 0.114 0.789 0.609
Ga 0.990 0.661 0.393
Ga 0.266 0.518 0.504
Ga 0.969 0.441 0.636
Ga 0.853 0.337 0.416
Ga 0.730 0.624 0.552
Co 0.160 0.096 0.488
Co 0.963 0.481 0.025
Co 0.085 0.938 0.880
Co 0.987 0.556 0.517
Cl 0.956 0.047 0.022
Cl 0.989 0.728 0.098
Cl 0.611 0.151 0.905
Cl 0.316 0.880 0.966
Cl 0.266 0.888 0.754
Cl 0.464 0.481 0.912
Cl 0.849 0.723 0.849
Cl 0.467 0.729 0.126
Cl 0.058 0.148 0.833
Cl 0.751 0.362 0.736
Cl 0.416 0.345 0.092
Cl 0.193 0.620 0.282
Cl 0.915 0.259 0.249
Cl 0.843 0.874 0.637
Cl 0.334 0.063 0.215
Cl 0.686 0.119 0.412
Cl 0.307 0.285 0.423
Cl 0.517 0.660 0.447
Cl 0.983 0.897 0.377
Cl 0.326 0.974 0.555
Cl 0.048 0.213 0.614
Cl 0.750 0.556 0.267
Cl 0.487 0.542 0.632
Cl 0.173 0.540 0.776
Ga has 2 to 4 Cl at 2.10–2.51 Å; Co has 1 to 16 Cl at 2.27–4.32 Å (uncounted ones from 3.62); Ga–Co contacts of 2.25–2.33 Å. The largest count is of Cl beyond one Co's shell of Ga, which are not bonded to it.
Volume 25.53 Å³/atom. Energy +1.8 meV/atom.
By those neighbours, the Ga polyhedra share corners and edges with one another and form isolated groups.

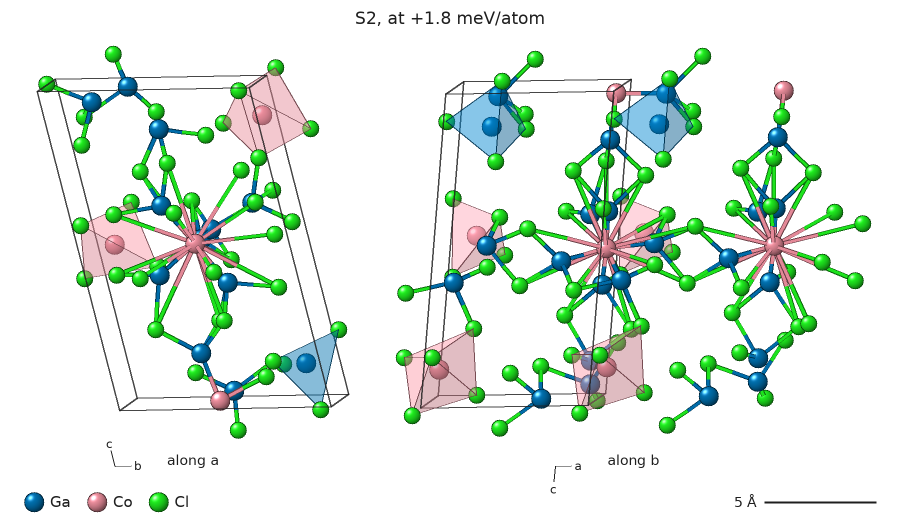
S2, at +1.8 meV/atom, seen along a (left) and along b (right), with its conventional cell outlined. Polyhedra are drawn round Ga and Co where four to nine neighbours enclose it.

S3, with 40 atoms in the cell that was calculated:
P1; a 7.673, b 9.615, c 14.771, α 101.7, β 92.8, γ 105.7
Ga 0.935 0.434 0.175
Ga 0.272 0.856 0.113
Ga 0.252 0.483 0.028
Ga 0.907 0.228 0.965
Ga 0.935 0.520 0.877
Ga 0.644 0.392 0.999
Ga 0.129 0.797 0.602
Ga 0.001 0.659 0.390
Ga 0.274 0.515 0.507
Ga 0.986 0.450 0.643
Ga 0.890 0.338 0.419
Ga 0.739 0.623 0.543
Co 0.069 0.076 0.501
Co 0.953 0.474 0.026
Co 0.070 0.935 0.879
Co 0.999 0.560 0.518
Cl 0.942 0.040 0.026
Cl 0.987 0.720 0.101
Cl 0.596 0.149 0.907
Cl 0.303 0.884 0.968
Cl 0.251 0.905 0.752
Cl 0.447 0.470 0.910
Cl 0.830 0.722 0.851
Cl 0.464 0.720 0.121
Cl 0.026 0.141 0.834
Cl 0.757 0.364 0.737
Cl 0.407 0.339 0.094
Cl 0.192 0.593 0.278
Cl 0.892 0.243 0.256
Cl 0.506 0.562 0.635
Cl 0.346 0.052 0.218
Cl 0.777 0.112 0.447
Cl 0.275 0.274 0.433
Cl 0.863 0.899 0.602
Cl 0.010 0.885 0.361
Cl 0.315 0.988 0.549
Cl 0.111 0.254 0.641
Cl 0.749 0.544 0.267
Cl 0.517 0.646 0.437
Cl 0.174 0.570 0.787
Ga has 2 to 4 Cl at 2.11–2.51 Å; Co has 0 to 6 Cl at 2.30–2.73 Å; Ga–Co contacts of 2.25–2.33 Å.
Volume 25.53 Å³/atom. Energy +2.2 meV/atom.
By those neighbours, the Ga polyhedra share corners and edges with one another and form isolated groups; no two Co share an anion. All the bonds between cations and anions together form isolated groups and sheets.

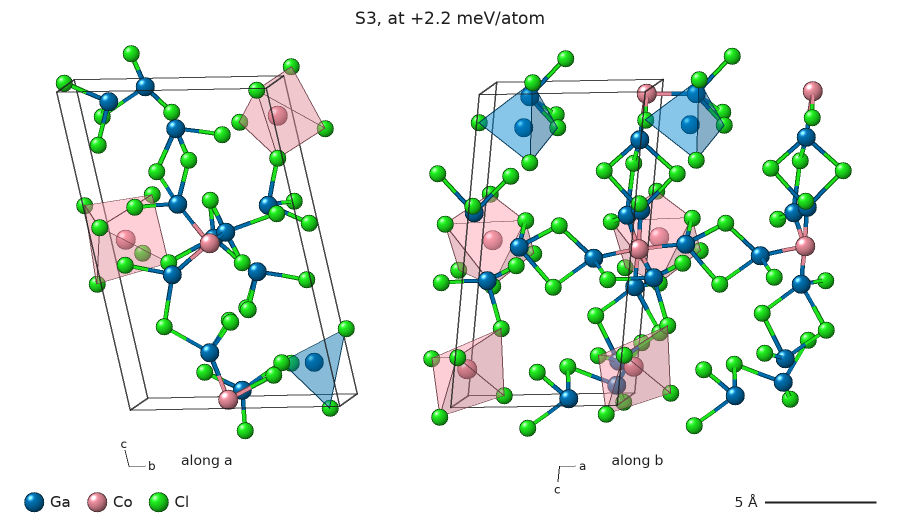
S3, at +2.2 meV/atom, seen along a (left) and along b (right), with its conventional cell outlined. Polyhedra are drawn round Ga and Co where four to nine neighbours enclose it.

S4, with 40 atoms in the cell that was calculated:
P1; a 7.540, b 9.672, c 14.807, α 104.7, β 93.9, γ 104.5
Ga 0.975 0.463 0.170
Ga 0.312 0.883 0.124
Ga 0.307 0.513 0.035
Ga 0.978 0.245 0.962
Ga 0.966 0.514 0.869
Ga 0.690 0.403 0.992
Ga 0.098 0.715 0.626
Ga 0.052 0.629 0.403
Ga 0.242 0.429 0.524
Ga 0.882 0.379 0.621
Ga 0.885 0.294 0.389
Ga 0.703 0.565 0.500
Co 0.945 0.992 0.505
Co 0.002 0.492 0.022
Co 0.167 0.945 0.881
Co 0.976 0.501 0.511
Cl 0.855 0.252 0.222
Cl 0.024 0.742 0.091
Cl 0.653 0.160 0.891
Cl 0.394 0.920 0.989
Cl 0.156 0.164 0.847
Cl 0.508 0.526 0.924
Cl 0.918 0.739 0.843
Cl 0.500 0.749 0.150
Cl 0.996 0.057 0.020
Cl 0.704 0.400 0.745
Cl 0.461 0.355 0.088
Cl 0.238 0.563 0.286
Cl 0.985 0.915 0.647
Cl 0.662 0.768 0.456
Cl 0.348 0.078 0.236
Cl 0.167 0.877 0.429
Cl 0.235 0.211 0.562
Cl 0.438 0.387 0.406
Cl 0.854 0.049 0.360
Cl 0.320 0.835 0.753
Cl 0.755 0.128 0.588
Cl 0.821 0.602 0.271
Cl 0.515 0.588 0.623
Cl 0.142 0.448 0.752
Ga has 2 to 4 Cl at 2.10–2.50 Å; Co has 0 to 6 Cl at 2.29–2.64 Å; Ga–Co contacts of 2.24–2.33 Å.
Volume 25.03 Å³/atom. Energy +2.5 meV/atom.
By those neighbours, the Ga polyhedra share corners and edges with one another and form isolated groups; no two Co share an anion. All the bonds between cations and anions together form isolated groups and sheets.

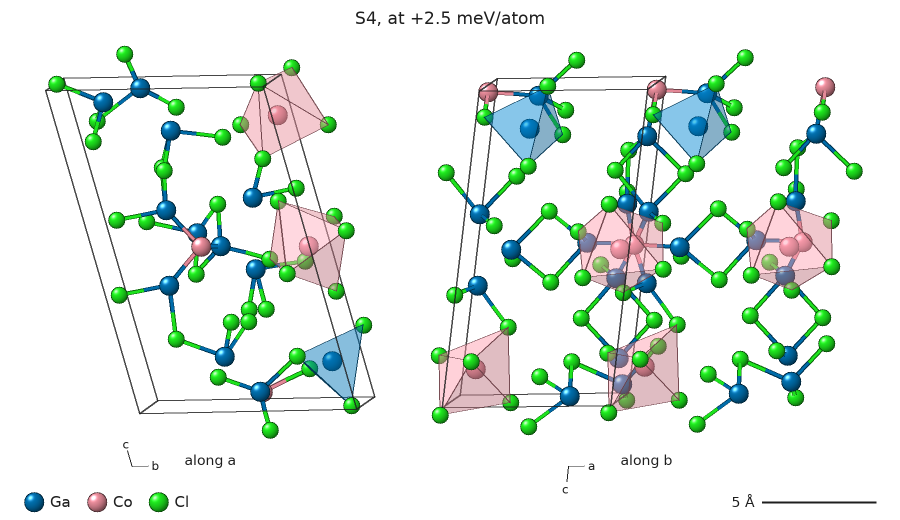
S4, at +2.5 meV/atom, seen along a (left) and along b (right), with its conventional cell outlined. Polyhedra are drawn round Ga and Co where four to nine neighbours enclose it.

S5, with 40 atoms in the cell that was calculated:
P1; a 7.705, b 9.873, c 14.712, α 104.6, β 92.4, γ 103.2
Ga 0.980 0.460 0.179
Ga 0.267 0.862 0.119
Ga 0.265 0.496 0.028
Ga 0.927 0.244 0.965
Ga 0.949 0.511 0.873
Ga 0.663 0.408 0.002
Ga 0.055 0.744 0.646
Ga 0.043 0.716 0.440
Ga 0.252 0.494 0.513
Ga 0.940 0.405 0.626
Ga 0.901 0.374 0.385
Ga 0.707 0.591 0.541
Co 0.035 0.068 0.453
Co 0.969 0.487 0.027
Co 0.088 0.949 0.898
Co 0.982 0.546 0.524
Cl 0.952 0.061 0.031
Cl 0.987 0.732 0.090
Cl 0.622 0.163 0.905
Cl 0.332 0.905 0.981
Cl 0.262 0.887 0.759
Cl 0.476 0.498 0.916
Cl 0.881 0.726 0.850
Cl 0.455 0.726 0.134
Cl 0.070 0.147 0.840
Cl 0.737 0.373 0.741
Cl 0.419 0.351 0.088
Cl 0.149 0.679 0.291
Cl 0.105 0.329 0.258
Cl 0.483 0.541 0.637
Cl 0.314 0.048 0.234
Cl 0.804 0.134 0.363
Cl 0.286 0.260 0.449
Cl 0.812 0.848 0.651
Cl 0.840 0.835 0.394
Cl 0.243 0.942 0.500
Cl 0.962 0.171 0.604
Cl 0.726 0.417 0.264
Cl 0.483 0.605 0.434
Cl 0.163 0.501 0.769
Ga has 2 to 4 Cl at 2.10–2.56 Å; Co has 1 to 16 Cl at 2.32–4.30 Å (uncounted ones from 3.66); Ga–Co contacts of 2.23–2.33 Å. The largest count is of Cl beyond one Co's shell of Ga, which are not bonded to it.
Volume 26.21 Å³/atom. Energy +3.5 meV/atom.
By those neighbours, the Ga polyhedra share corners and edges with one another and form isolated groups.

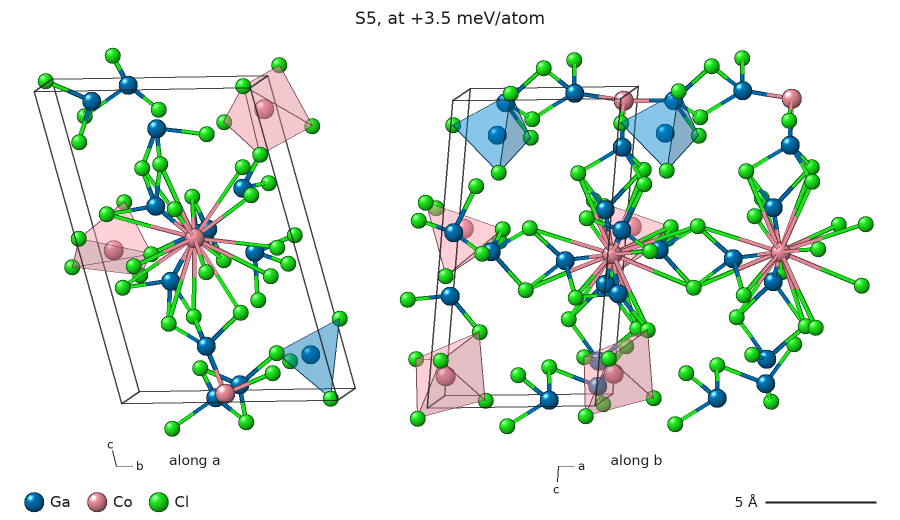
S5, at +3.5 meV/atom, seen along a (left) and along b (right), with its conventional cell outlined. Polyhedra are drawn round Ga and Co where four to nine neighbours enclose it.

S6, with 40 atoms in the cell that was calculated:
P1; a 7.573, b 9.318, c 15.209, α 103.4, β 92.4, γ 110.1
Ga 0.435 0.519 0.513
Ga 0.780 0.815 0.381
Ga 0.970 0.795 0.197
Ga 0.383 0.775 0.252
Ga 0.597 0.710 0.076
Ga 0.768 0.042 0.235
Ga 0.395 0.349 0.915
Ga 0.580 0.222 0.743
Ga 0.181 0.979 0.775
Ga 0.007 0.223 0.799
Ga 0.216 0.087 0.612
Ga 0.352 0.460 0.727
Co 0.680 0.382 0.310
Co 0.675 0.776 0.231
Co 0.008 0.030 0.009
Co 0.295 0.229 0.763
Cl 0.869 0.625 0.421
Cl 0.018 0.172 0.166
Cl 0.237 0.949 0.312
Cl 0.115 0.845 0.074
Cl 0.577 0.508 0.214
Cl 0.562 0.147 0.186
Cl 0.671 0.885 0.990
Cl 0.079 0.582 0.201
Cl 0.478 0.742 0.479
Cl 0.294 0.550 0.999
Cl 0.854 0.249 0.369
Cl 0.399 0.336 0.387
Cl 0.335 0.188 0.013
Cl 0.642 0.539 0.622
Cl 0.882 0.416 0.775
Cl 0.449 0.102 0.528
Cl 0.004 0.839 0.858
Cl 0.118 0.812 0.631
Cl 0.170 0.443 0.573
Cl 0.714 0.031 0.712
Cl 0.899 0.207 0.935
Cl 0.947 0.030 0.507
Cl 0.394 0.706 0.784
Cl 0.702 0.514 0.986
Ga has 1 to 4 Cl at 2.16–2.76 Å (uncounted ones from 2.61); Co has 0 to 6 Cl at 2.29–2.55 Å; Ga–Co contacts of 2.22–2.31 Å.
Volume 24.29 Å³/atom. Energy +3.7 meV/atom.
By those neighbours, the Ga polyhedra share corners and edges with one another and form isolated groups; the Co polyhedra share corners with one another and form isolated groups. All the bonds between cations and anions together form isolated groups and sheets.

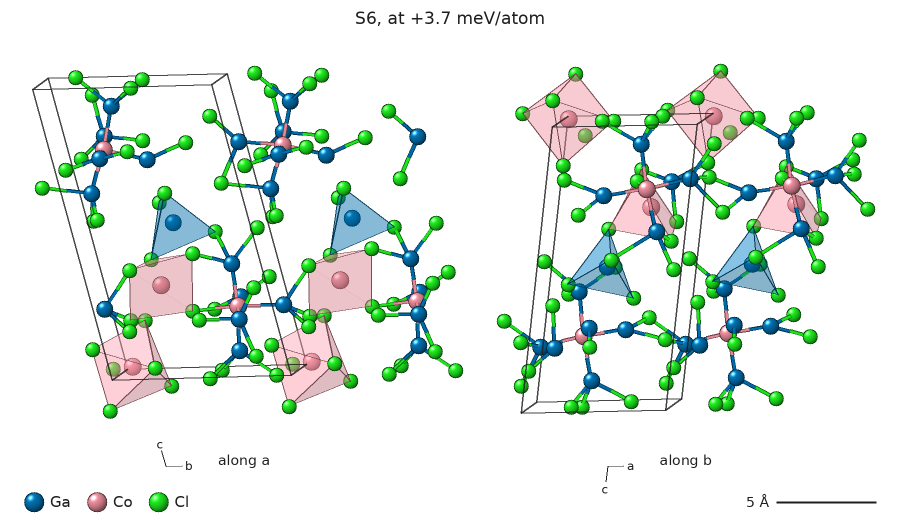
S6, at +3.7 meV/atom, seen along a (left) and along b (right), with its conventional cell outlined. Polyhedra are drawn round Ga and Co where four to nine neighbours enclose it.

S7, with 40 atoms in the cell that was calculated:
P1; a 7.566, b 9.822, c 14.650, α 102.1, β 92.6, γ 103.1
Ga 0.958 0.455 0.184
Ga 0.278 0.859 0.120
Ga 0.271 0.493 0.036
Ga 0.938 0.245 0.971
Ga 0.951 0.532 0.884
Ga 0.664 0.400 0.006
Ga 0.097 0.808 0.612
Ga 0.990 0.676 0.399
Ga 0.300 0.574 0.518
Ga 0.005 0.469 0.649
Ga 0.916 0.362 0.427
Ga 0.705 0.584 0.536
Co 0.009 0.059 0.520
Co 0.971 0.485 0.033
Co 0.090 0.946 0.886
Co 0.001 0.577 0.525
Cl 0.965 0.059 0.034
Cl 0.994 0.727 0.103
Cl 0.625 0.165 0.912
Cl 0.330 0.899 0.979
Cl 0.261 0.896 0.757
Cl 0.469 0.482 0.917
Cl 0.854 0.740 0.865
Cl 0.474 0.722 0.129
Cl 0.075 0.160 0.844
Cl 0.777 0.385 0.743
Cl 0.427 0.346 0.101
Cl 0.198 0.622 0.289
Cl 0.946 0.269 0.267
Cl 0.441 0.386 0.455
Cl 0.334 0.044 0.230
Cl 0.770 0.148 0.454
Cl 0.520 0.617 0.655
Cl 0.873 0.939 0.631
Cl 0.961 0.890 0.372
Cl 0.283 0.980 0.549
Cl 0.144 0.275 0.628
Cl 0.748 0.549 0.275
Cl 0.541 0.724 0.463
Cl 0.190 0.572 0.792
Ga has 2 to 4 Cl at 2.11–2.50 Å; Co has 0 to 5 Cl at 2.33–2.54 Å; Ga–Co contacts of 2.23–2.33 Å.
Volume 25.80 Å³/atom. Energy +3.8 meV/atom.
By those neighbours, the Ga polyhedra share corners, edges and faces with one another and form isolated groups; no two Co share an anion. All the bonds between cations and anions together form isolated groups and sheets.

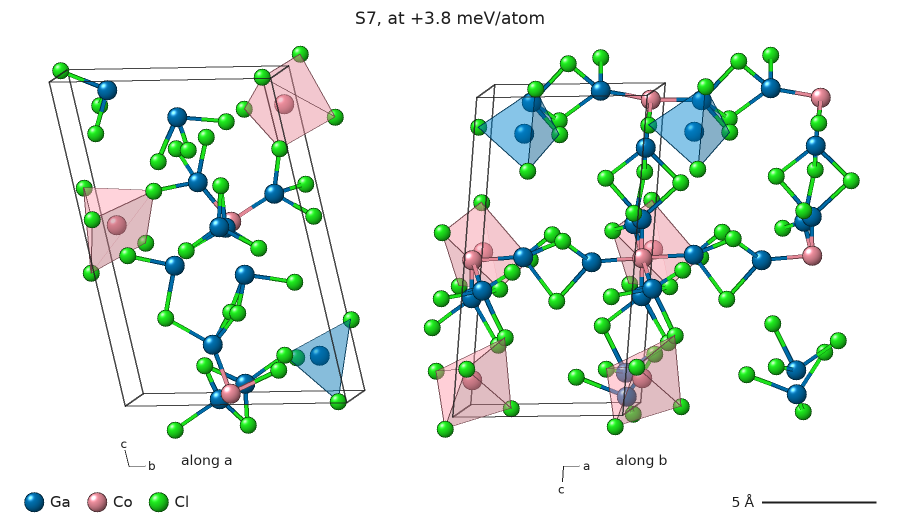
S7, at +3.8 meV/atom, seen along a (left) and along b (right), with its conventional cell outlined. Polyhedra are drawn round Ga and Co where four to nine neighbours enclose it.

S8, with 40 atoms in the cell that was calculated:
P1; a 10.108, b 10.693, c 10.856, α 63.3, β 82.9, γ 67.4
Ga 0.659 0.098 0.932
Ga 0.365 0.092 0.390
Ga 0.352 0.652 0.422
Ga 0.735 0.986 0.559
Ga 0.504 0.905 0.219
Ga 0.821 0.210 0.641
Ga 0.596 0.877 0.850
Ga 0.148 0.898 0.527
Ga 0.058 0.264 0.130
Ga 0.489 0.768 0.578
Ga 0.498 0.253 0.617
Ga 0.925 0.877 0.845
Co 0.340 0.886 0.389
Co 0.702 0.052 0.740
Co 0.198 0.695 0.075
Co 0.610 0.473 0.950
Cl 0.058 0.360 0.912
Cl 0.091 0.943 0.921
Cl 0.994 0.656 0.047
Cl 0.172 0.014 0.204
Cl 0.415 0.513 0.077
Cl 0.720 0.758 0.577
Cl 0.538 0.522 0.737
Cl 0.175 0.651 0.301
Cl 0.861 0.317 0.229
Cl 0.736 0.878 0.166
Cl 0.208 0.320 0.217
Cl 0.541 0.448 0.404
Cl 0.756 0.224 0.002
Cl 0.853 0.413 0.592
Cl 0.114 0.735 0.745
Cl 0.462 0.831 0.052
Cl 0.412 0.856 0.752
Cl 0.306 0.455 0.633
Cl 0.051 0.117 0.554
Cl 0.439 0.168 0.020
Cl 0.934 0.928 0.432
Cl 0.733 0.620 0.928
Cl 0.316 0.221 0.527
Cl 0.589 0.129 0.345
Ga has 2 to 4 Cl at 2.12–2.55 Å; Co has 0 to 4 Cl at 2.27–2.33 Å; Ga–Co contacts of 2.25–2.32 Å.
Volume 24.15 Å³/atom. Energy +5.3 meV/atom.
By those neighbours, the Ga polyhedra share corners and edges with one another and form isolated groups; the Co polyhedra share corners with one another and form isolated groups. All the bonds between cations and anions together form isolated groups and a three-dimensional network.

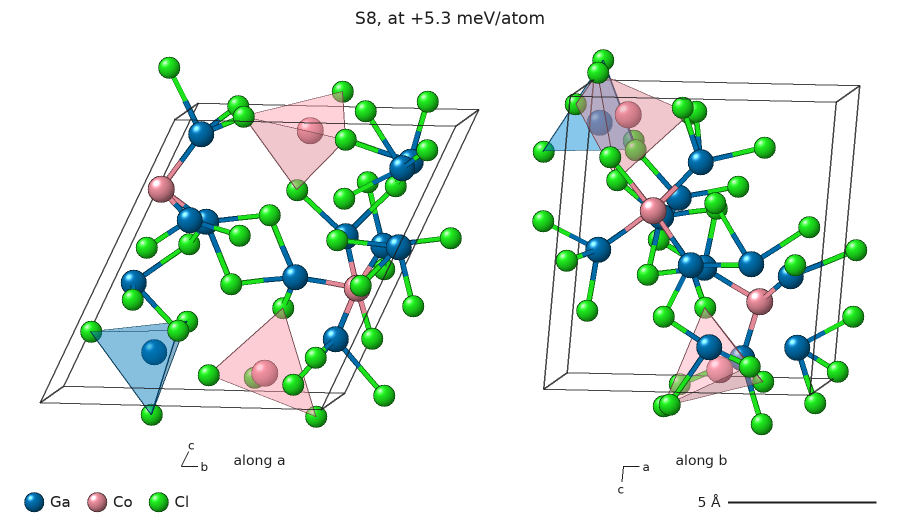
S8, at +5.3 meV/atom, seen along a (left) and along b (right), with its conventional cell outlined. Polyhedra are drawn round Ga and Co where four to nine neighbours enclose it.

S9, with 40 atoms in the cell that was calculated:
P1; a 7.599, b 9.605, c 14.735, α 103.9, β 92.5, γ 102.6
Ga 0.980 0.472 0.178
Ga 0.307 0.875 0.102
Ga 0.300 0.504 0.037
Ga 0.972 0.251 0.963
Ga 0.977 0.529 0.877
Ga 0.695 0.412 0.004
Ga 0.101 0.641 0.650
Ga 0.017 0.634 0.411
Ga 0.219 0.424 0.501
Ga 0.835 0.323 0.599
Ga 0.849 0.293 0.392
Ga 0.732 0.625 0.542
Co 0.821 0.968 0.514
Co 0.002 0.497 0.027
Co 0.123 0.942 0.870
Co 0.951 0.492 0.515
Cl 0.871 0.257 0.228
Cl 0.026 0.747 0.096
Cl 0.654 0.162 0.917
Cl 0.352 0.872 0.954
Cl 0.099 0.157 0.829
Cl 0.494 0.493 0.917
Cl 0.884 0.735 0.845
Cl 0.494 0.740 0.134
Cl 0.015 0.061 0.020
Cl 0.761 0.367 0.755
Cl 0.467 0.368 0.103
Cl 0.224 0.578 0.296
Cl 0.261 0.870 0.724
Cl 0.813 0.860 0.648
Cl 0.366 0.079 0.202
Cl 0.090 0.881 0.450
Cl 0.363 0.296 0.404
Cl 0.593 0.737 0.446
Cl 0.794 0.046 0.365
Cl 0.602 0.116 0.563
Cl 0.052 0.182 0.602
Cl 0.808 0.604 0.275
Cl 0.476 0.540 0.617
Cl 0.199 0.541 0.772
Ga has 2 to 4 Cl at 2.10–2.47 Å; Co has 0 to 6 Cl at 2.32–2.52 Å; Ga–Co contacts of 2.25–2.32 Å.
Volume 25.34 Å³/atom. Energy +5.9 meV/atom.
By those neighbours, the Ga polyhedra share corners and edges with one another and form isolated groups; no two Co share an anion. All the bonds between cations and anions together form isolated groups and sheets.

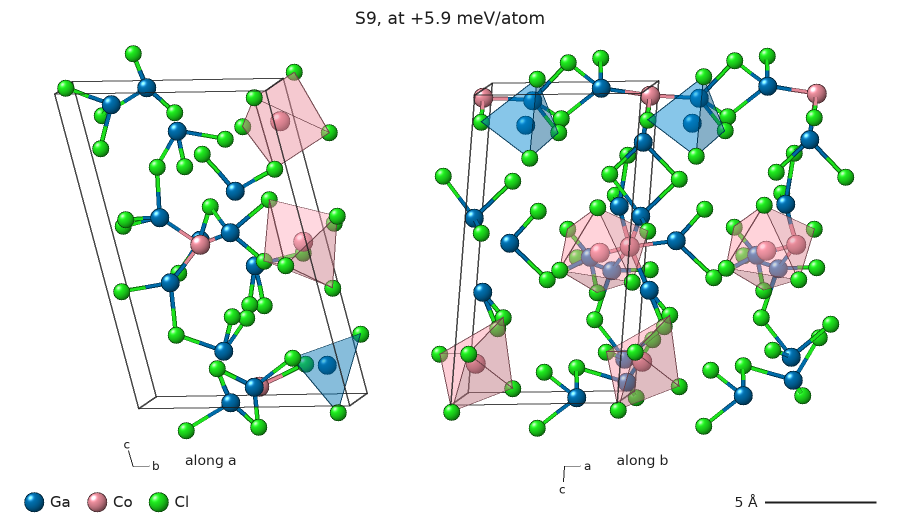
S9, at +5.9 meV/atom, seen along a (left) and along b (right), with its conventional cell outlined. Polyhedra are drawn round Ga and Co where four to nine neighbours enclose it.

S10, with 40 atoms in the cell that was calculated:
P1; a 7.565, b 9.636, c 14.655, α 103.8, β 93.2, γ 101.8
Ga 0.993 0.493 0.179
Ga 0.314 0.908 0.103
Ga 0.312 0.538 0.041
Ga 0.981 0.283 0.965
Ga 0.985 0.561 0.878
Ga 0.706 0.445 0.008
Ga 0.115 0.663 0.646
Ga 0.061 0.628 0.415
Ga 0.265 0.420 0.531
Ga 0.877 0.340 0.608
Ga 0.898 0.286 0.391
Ga 0.719 0.569 0.513
Co 0.891 0.976 0.448
Co 0.012 0.528 0.030
Co 0.117 0.970 0.871
Co 0.986 0.488 0.517
Cl 0.867 0.280 0.225
Cl 0.035 0.777 0.100
Cl 0.661 0.196 0.922
Cl 0.354 0.899 0.952
Cl 0.105 0.189 0.830
Cl 0.504 0.524 0.919
Cl 0.881 0.762 0.844
Cl 0.504 0.774 0.136
Cl 0.019 0.090 0.021
Cl 0.767 0.390 0.754
Cl 0.485 0.408 0.111
Cl 0.250 0.584 0.293
Cl 0.235 0.898 0.719
Cl 0.665 0.779 0.467
Cl 0.376 0.116 0.197
Cl 0.154 0.874 0.469
Cl 0.081 0.116 0.365
Cl 0.468 0.409 0.412
Cl 0.662 0.090 0.388
Cl 0.342 0.255 0.595
Cl 0.872 0.105 0.607
Cl 0.844 0.636 0.285
Cl 0.533 0.616 0.632
Cl 0.210 0.572 0.776
Ga has 2 to 4 Cl at 2.10–2.58 Å; Co has 0 to 5 Cl at 2.33–2.46 Å; Ga–Co contacts of 2.23–2.34 Å.
Volume 25.24 Å³/atom. Energy +6.2 meV/atom.
By those neighbours, the Ga polyhedra share corners and edges with one another and form isolated groups; no two Co share an anion. All the bonds between cations and anions together form isolated groups and sheets.

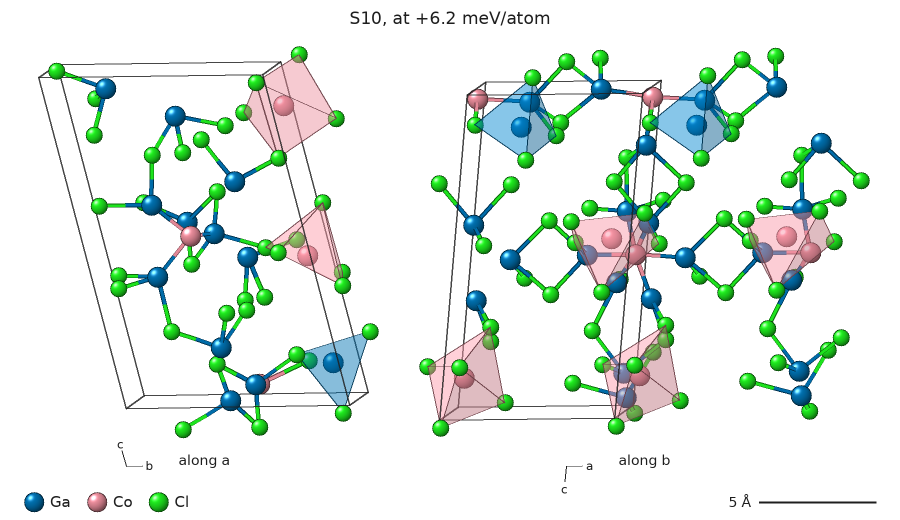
S10, at +6.2 meV/atom, seen along a (left) and along b (right), with its conventional cell outlined. Polyhedra are drawn round Ga and Co where four to nine neighbours enclose it.

S11, with 40 atoms in the cell that was calculated:
P1; a 7.756, b 8.256, c 15.733, α 88.4, β 77.9, γ 75.2
Ga 0.927 0.943 0.977
Ga 0.697 0.471 0.695
Ga 0.620 0.312 0.886
Ga 0.453 0.223 0.715
Ga 0.869 0.130 0.604
Ga 0.715 0.934 0.791
Ga 0.014 0.183 0.776
Ga 0.158 0.092 0.259
Ga 0.115 0.856 0.427
Ga 0.961 0.796 0.254
Ga 0.318 0.519 0.302
Ga 0.512 0.796 0.317
Co 0.733 0.202 0.748
Co 0.479 0.514 0.517
Co 0.468 0.537 0.065
Co 0.237 0.808 0.281
Cl 0.430 0.627 0.663
Cl 0.090 0.120 0.934
Cl 0.171 0.036 0.526
Cl 0.640 0.080 0.009
Cl 0.406 0.266 0.576
Cl 0.295 0.006 0.723
Cl 0.979 0.779 0.862
Cl 0.333 0.442 0.965
Cl 0.810 0.404 0.534
Cl 0.832 0.693 0.688
Cl 0.163 0.395 0.782
Cl 0.519 0.817 0.874
Cl 0.062 0.220 0.149
Cl 0.569 0.756 0.454
Cl 0.745 0.465 0.969
Cl 0.155 0.627 0.511
Cl 0.995 0.775 0.079
Cl 0.792 0.601 0.251
Cl 0.471 0.355 0.177
Cl 0.806 0.988 0.492
Cl 0.395 0.788 0.135
Cl 0.133 0.325 0.348
Cl 0.679 0.000 0.278
Cl 0.536 0.380 0.377
Ga has 2 to 4 Cl at 2.16–2.71 Å; Co has 0 to 6 Cl at 2.25–2.56 Å; Ga–Co contacts of 2.27–2.34 Å.
Volume 23.80 Å³/atom. Energy +6.3 meV/atom.
By those neighbours, the Ga polyhedra share corners and edges with one another and form isolated groups; the Co polyhedra share corners with one another and form isolated groups. All the bonds between cations and anions together form isolated groups and a three-dimensional network.

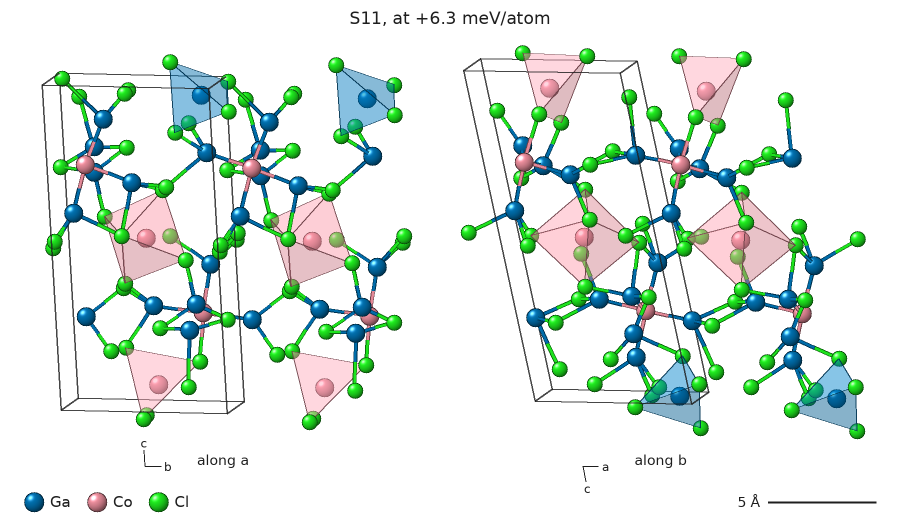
S11, at +6.3 meV/atom, seen along a (left) and along b (right), with its conventional cell outlined. Polyhedra are drawn round Ga and Co where four to nine neighbours enclose it.

S12, with 40 atoms in the cell that was calculated:
P1; a 7.581, b 9.201, c 15.254, α 102.5, β 93.4, γ 110.0
Ga 0.457 0.497 0.519
Ga 0.761 0.801 0.393
Ga 0.962 0.740 0.226
Ga 0.422 0.837 0.238
Ga 0.632 0.698 0.087
Ga 0.820 0.039 0.249
Ga 0.427 0.339 0.923
Ga 0.584 0.191 0.731
Ga 0.209 0.967 0.794
Ga 0.024 0.210 0.803
Ga 0.205 0.065 0.627
Ga 0.374 0.448 0.735
Co 0.731 0.395 0.309
Co 0.683 0.772 0.242
Co 0.028 0.043 0.012
Co 0.313 0.215 0.774
Cl 0.876 0.622 0.439
Cl 0.991 0.502 0.224
Cl 0.236 0.901 0.342
Cl 0.060 0.149 0.171
Cl 0.535 0.507 0.242
Cl 0.586 0.137 0.201
Cl 0.700 0.879 0.000
Cl 0.174 0.803 0.121
Cl 0.483 0.720 0.481
Cl 0.328 0.538 0.009
Cl 0.911 0.254 0.372
Cl 0.450 0.308 0.404
Cl 0.360 0.175 0.023
Cl 0.658 0.540 0.639
Cl 0.890 0.390 0.765
Cl 0.481 0.093 0.561
Cl 0.036 0.828 0.881
Cl 0.118 0.796 0.647
Cl 0.194 0.431 0.580
Cl 0.731 0.004 0.725
Cl 0.918 0.210 0.943
Cl 0.963 0.025 0.516
Cl 0.400 0.693 0.796
Cl 0.737 0.506 0.997
Ga has 1 to 4 Cl at 2.16–2.55 Å (uncounted ones from 2.61); Co has 1 to 15 Cl at 2.30–4.27 Å (uncounted ones from 3.45); Ga–Co contacts of 2.24–2.29 Å. The largest count is of Cl beyond one Co's shell of Ga, which are not bonded to it.
Volume 24.14 Å³/atom. Energy +6.6 meV/atom.
By those neighbours, the Ga polyhedra share corners and edges with one another and form isolated groups.

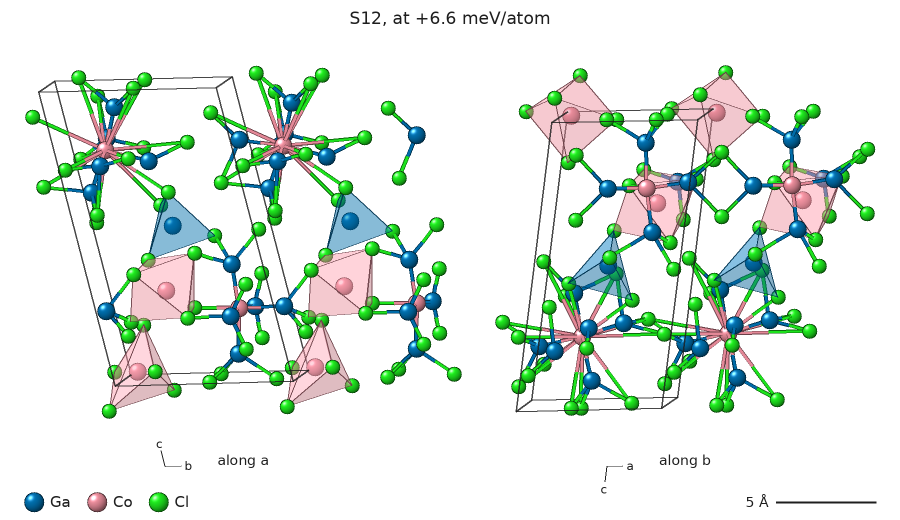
S12, at +6.6 meV/atom, seen along a (left) and along b (right), with its conventional cell outlined. Polyhedra are drawn round Ga and Co where four to nine neighbours enclose it.

S13, with 40 atoms in the cell that was calculated:
P1; a 7.656, b 9.780, c 14.783, α 106.5, β 91.3, γ 103.0
Ga 0.983 0.476 0.176
Ga 0.313 0.893 0.101
Ga 0.318 0.521 0.036
Ga 0.992 0.259 0.964
Ga 0.998 0.523 0.876
Ga 0.712 0.422 0.998
Ga 0.067 0.740 0.636
Ga 0.057 0.648 0.407
Ga 0.283 0.510 0.515
Ga 0.963 0.403 0.629
Ga 0.906 0.305 0.403
Ga 0.728 0.580 0.509
Co 0.898 0.004 0.459
Co 0.017 0.503 0.028
Co 0.119 0.944 0.858
Co 0.999 0.527 0.517
Cl 0.857 0.279 0.233
Cl 0.039 0.755 0.099
Cl 0.676 0.177 0.903
Cl 0.358 0.892 0.955
Cl 0.181 0.189 0.849
Cl 0.522 0.516 0.919
Cl 0.911 0.725 0.860
Cl 0.500 0.765 0.134
Cl 0.993 0.060 0.010
Cl 0.766 0.375 0.741
Cl 0.486 0.390 0.101
Cl 0.245 0.587 0.288
Cl 0.901 0.895 0.709
Cl 0.678 0.801 0.484
Cl 0.371 0.104 0.201
Cl 0.157 0.895 0.460
Cl 0.081 0.137 0.368
Cl 0.475 0.426 0.404
Cl 0.671 0.114 0.415
Cl 0.315 0.872 0.734
Cl 0.015 0.171 0.607
Cl 0.840 0.636 0.285
Cl 0.526 0.587 0.628
Cl 0.200 0.505 0.763
Ga has 2 to 4 Cl at 2.11–2.51 Å; Co has 0 to 6 Cl at 2.34–2.59 Å; Ga–Co contacts of 2.22–2.31 Å.
Volume 25.74 Å³/atom. Energy +6.7 meV/atom.
By those neighbours, the Ga polyhedra share corners and edges with one another and form isolated groups; no two Co share an anion. All the bonds between cations and anions together form isolated groups and sheets.

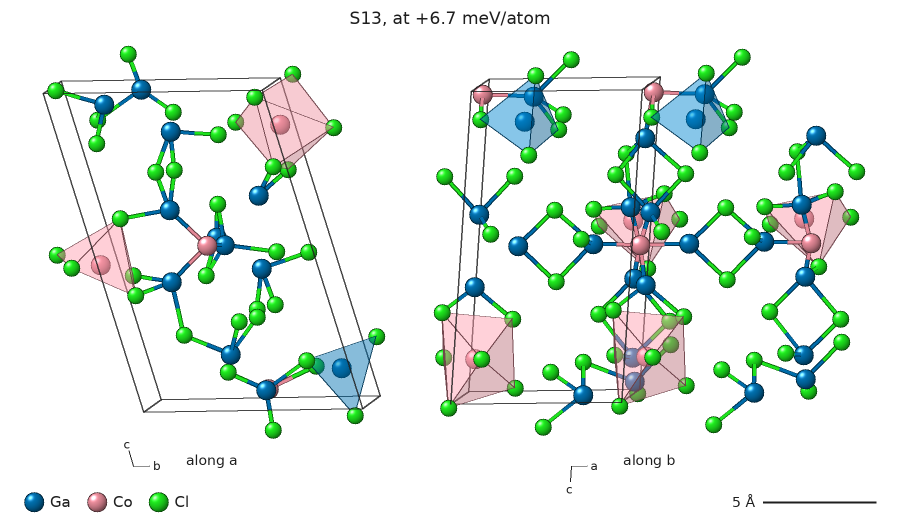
S13, at +6.7 meV/atom, seen along a (left) and along b (right), with its conventional cell outlined. Polyhedra are drawn round Ga and Co where four to nine neighbours enclose it.

S14, with 40 atoms in the cell that was calculated:
P1; a 7.648, b 9.821, c 14.465, α 76.2, β 79.8, γ 78.0
Ga 0.015 0.600 0.793
Ga 0.288 0.161 0.873
Ga 0.286 0.473 0.950
Ga 0.951 0.678 0.014
Ga 0.955 0.336 0.106
Ga 0.683 0.544 0.975
Ga 0.084 0.886 0.389
Ga 0.963 0.906 0.617
Ga 0.261 0.090 0.476
Ga 0.974 0.256 0.349
Ga 0.849 0.207 0.575
Ga 0.718 0.011 0.439
Co 0.110 0.469 0.521
Co 0.988 0.478 0.952
Co 0.094 0.920 0.108
Co 0.973 0.064 0.472
Cl 0.991 0.905 0.955
Cl 0.006 0.273 0.893
Cl 0.636 0.721 0.069
Cl 0.337 0.038 0.019
Cl 0.255 0.879 0.244
Cl 0.479 0.403 0.069
Cl 0.864 0.110 0.132
Cl 0.480 0.312 0.851
Cl 0.066 0.680 0.150
Cl 0.760 0.388 0.247
Cl 0.457 0.656 0.879
Cl 0.168 0.794 0.722
Cl 0.059 0.464 0.367
Cl 0.823 0.807 0.367
Cl 0.348 0.042 0.766
Cl 0.808 0.084 0.729
Cl 0.343 0.270 0.535
Cl 0.486 0.916 0.551
Cl 0.171 0.465 0.685
Cl 0.240 0.674 0.472
Cl 0.810 0.432 0.594
Cl 0.790 0.731 0.693
Cl 0.497 0.120 0.342
Cl 0.179 0.247 0.205
Ga has 2 to 4 Cl at 2.10–2.63 Å; Co has 0 to 5 Cl at 2.33–2.53 Å; Ga–Co contacts of 2.23–2.33 Å.
Volume 25.57 Å³/atom. Energy +7.1 meV/atom.
By those neighbours, the Ga polyhedra share corners and edges with one another and form isolated groups; no two Co share an anion. All the bonds between cations and anions together form isolated groups and sheets.

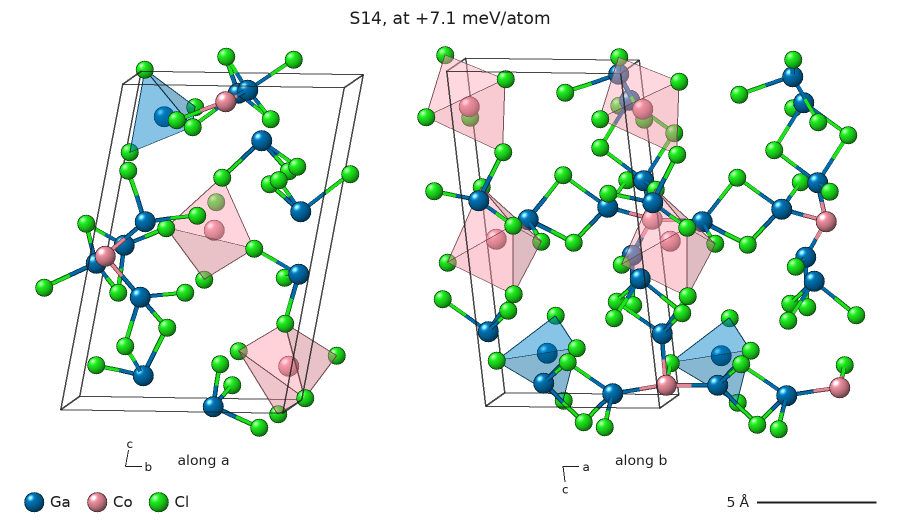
S14, at +7.1 meV/atom, seen along a (left) and along b (right), with its conventional cell outlined. Polyhedra are drawn round Ga and Co where four to nine neighbours enclose it.

S15, with 40 atoms in the cell that was calculated:
P1; a 7.567, b 9.869, c 14.791, α 72.5, β 78.6, γ 74.6
Ga 0.954 0.751 0.822
Ga 0.243 0.265 0.868
Ga 0.299 0.543 0.938
Ga 0.917 0.762 0.029
Ga 0.039 0.389 0.102
Ga 0.674 0.580 0.011
Ga 0.170 0.874 0.369
Ga 0.082 0.779 0.589
Ga 0.297 0.068 0.472
Ga 0.973 0.210 0.352
Ga 0.919 0.102 0.597
Ga 0.764 0.935 0.470
Co 0.018 0.488 0.482
Co 0.983 0.568 0.964
Co 0.209 0.772 0.162
Co 0.031 0.998 0.475
Cl 0.140 0.896 0.010
Cl 0.967 0.414 0.872
Cl 0.496 0.617 0.153
Cl 0.259 0.182 0.022
Cl 0.289 0.947 0.215
Cl 0.543 0.384 0.026
Cl 0.668 0.937 0.009
Cl 0.442 0.409 0.811
Cl 0.925 0.709 0.195
Cl 0.835 0.248 0.212
Cl 0.481 0.714 0.891
Cl 0.235 0.765 0.714
Cl 0.839 0.431 0.382
Cl 0.752 0.694 0.487
Cl 0.284 0.117 0.784
Cl 0.844 0.010 0.764
Cl 0.301 0.306 0.455
Cl 0.506 0.980 0.585
Cl 0.194 0.544 0.584
Cl 0.204 0.647 0.351
Cl 0.877 0.326 0.621
Cl 0.825 0.716 0.703
Cl 0.559 0.030 0.354
Cl 0.212 0.318 0.227
Ga has 2 to 4 Cl at 2.11–2.69 Å; Co has 0 to 6 Cl at 2.31–2.69 Å; Ga–Co contacts of 2.20–2.33 Å.
Volume 25.19 Å³/atom. Energy +7.2 meV/atom.
By those neighbours, the Ga polyhedra share corners and edges with one another and form isolated groups; the Co polyhedra share corners with one another and form isolated groups. All the bonds between cations and anions together form isolated groups and sheets.

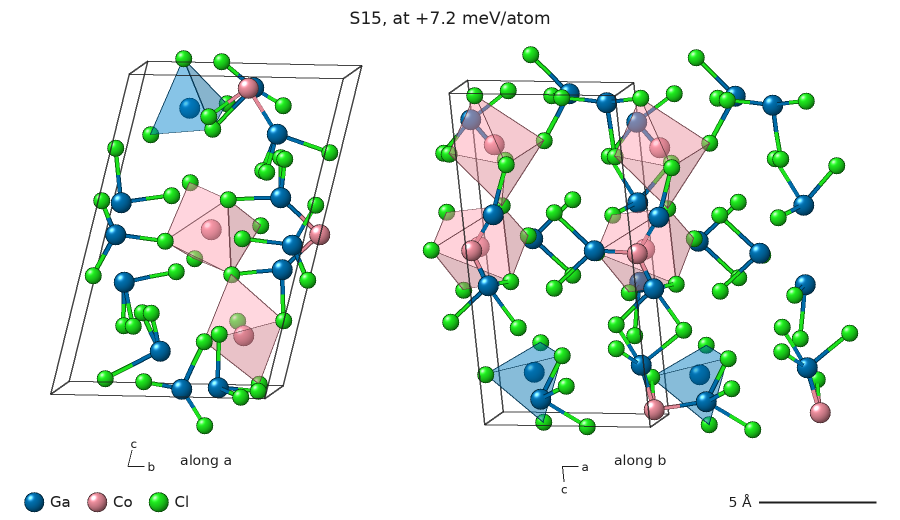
S15, at +7.2 meV/atom, seen along a (left) and along b (right), with its conventional cell outlined. Polyhedra are drawn round Ga and Co where four to nine neighbours enclose it.

S16, with 40 atoms in the cell that was calculated:
P1; a 7.712, b 9.706, c 14.727, α 103.1, β 90.5, γ 103.9
Ga 0.980 0.481 0.177
Ga 0.309 0.887 0.092
Ga 0.300 0.515 0.031
Ga 0.967 0.263 0.967
Ga 0.988 0.540 0.875
Ga 0.698 0.429 0.006
Ga 0.107 0.653 0.648
Ga 0.026 0.634 0.409
Ga 0.270 0.465 0.502
Ga 0.876 0.323 0.599
Ga 0.940 0.289 0.395
Ga 0.732 0.579 0.537
Co 0.867 0.984 0.514
Co 0.004 0.508 0.027
Co 0.098 0.954 0.874
Co 0.983 0.495 0.516
Cl 0.898 0.267 0.231
Cl 0.033 0.756 0.096
Cl 0.654 0.178 0.930
Cl 0.337 0.887 0.942
Cl 0.088 0.169 0.832
Cl 0.495 0.488 0.910
Cl 0.877 0.736 0.842
Cl 0.497 0.755 0.114
Cl 0.002 0.069 0.022
Cl 0.791 0.370 0.757
Cl 0.467 0.397 0.108
Cl 0.224 0.601 0.284
Cl 0.226 0.889 0.717
Cl 0.755 0.827 0.613
Cl 0.379 0.089 0.190
Cl 0.106 0.882 0.447
Cl 0.247 0.249 0.392
Cl 0.510 0.595 0.432
Cl 0.811 0.042 0.368
Cl 0.640 0.121 0.568
Cl 0.074 0.178 0.611
Cl 0.811 0.607 0.280
Cl 0.487 0.465 0.614
Cl 0.217 0.569 0.773
Ga has 2 to 4 Cl at 2.10–2.48 Å; Co has 0 to 5 Cl at 2.32–2.53 Å; Ga–Co contacts of 2.23–2.32 Å.
Volume 25.99 Å³/atom. Energy +7.4 meV/atom.
By those neighbours, the Ga polyhedra share corners and edges with one another and form isolated groups; no two Co share an anion. All the bonds between cations and anions together form isolated groups and sheets.

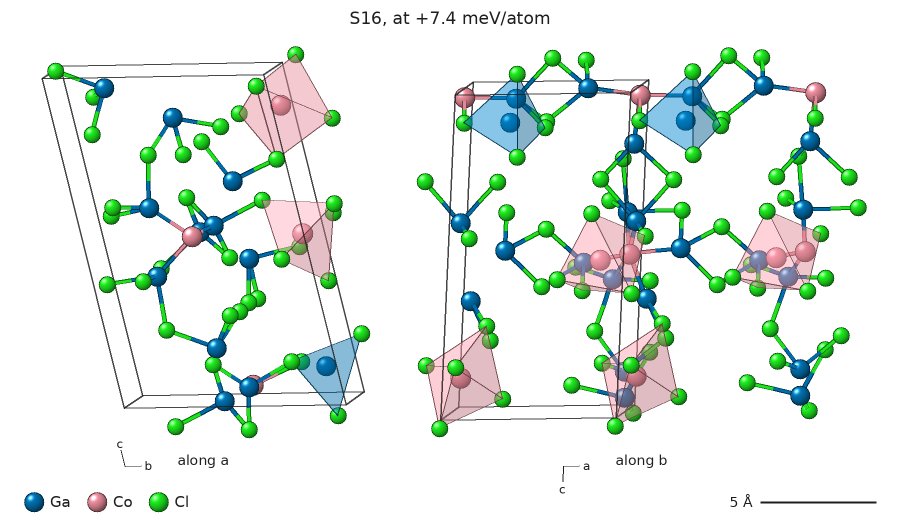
S16, at +7.4 meV/atom, seen along a (left) and along b (right), with its conventional cell outlined. Polyhedra are drawn round Ga and Co where four to nine neighbours enclose it.

S17, with 40 atoms in the cell that was calculated:
P1; a 7.556, b 9.364, c 15.071, α 104.1, β 92.4, γ 103.5
Ga 0.988 0.461 0.172
Ga 0.318 0.884 0.110
Ga 0.321 0.498 0.033
Ga 0.994 0.231 0.969
Ga 0.009 0.538 0.883
Ga 0.713 0.395 0.991
Ga 0.053 0.717 0.608
Ga 0.028 0.620 0.398
Ga 0.219 0.427 0.530
Ga 0.856 0.342 0.603
Ga 0.877 0.282 0.387
Ga 0.670 0.535 0.499
Co 0.860 0.967 0.512
Co 0.020 0.488 0.026
Co 0.183 0.883 0.841
Co 0.951 0.489 0.506
Cl 0.849 0.250 0.230
Cl 0.036 0.742 0.094
Cl 0.681 0.149 0.896
Cl 0.390 0.918 0.975
Cl 0.154 0.133 0.851
Cl 0.516 0.491 0.914
Cl 0.898 0.748 0.861
Cl 0.509 0.743 0.133
Cl 0.993 0.065 0.048
Cl 0.805 0.365 0.753
Cl 0.485 0.350 0.091
Cl 0.237 0.566 0.292
Cl 0.876 0.887 0.653
Cl 0.604 0.736 0.454
Cl 0.362 0.078 0.223
Cl 0.130 0.880 0.457
Cl 0.119 0.209 0.598
Cl 0.405 0.341 0.419
Cl 0.834 0.030 0.365
Cl 0.306 0.878 0.697
Cl 0.642 0.111 0.564
Cl 0.830 0.616 0.273
Cl 0.489 0.546 0.626
Cl 0.234 0.607 0.796
Ga has 2 to 4 Cl at 2.11–2.57 Å; Co has 0 to 6 Cl at 2.30–2.63 Å; Ga–Co contacts of 2.23–2.32 Å.
Volume 25.01 Å³/atom. Energy +7.5 meV/atom.

S18, with 40 atoms in the cell that was calculated:
P1; a 10.501, b 10.717, c 11.176, α 106.4, β 103.0, γ 113.4
Ga 0.625 0.728 0.679
Ga 0.150 0.573 0.917
Ga 0.047 0.625 0.411
Ga 0.630 0.532 0.085
Ga 0.074 0.155 0.588
Ga 0.913 0.476 0.085
Ga 0.258 0.310 0.911
Ga 0.034 0.422 0.588
Ga 0.831 0.770 0.404
Ga 0.711 0.384 0.269
Ga 0.375 0.529 0.781
Ga 0.915 0.251 0.777
Co 0.851 0.596 0.245
Co 0.137 0.373 0.759
Co 0.375 0.072 0.119
Co 0.224 0.942 0.357
Cl 0.417 0.991 0.289
Cl 0.843 0.871 0.829
Cl 0.682 0.093 0.657
Cl 0.985 0.799 0.202
Cl 0.529 0.490 0.654
Cl 0.602 0.149 0.090
Cl 0.494 0.324 0.304
Cl 0.448 0.761 0.736
Cl 0.229 0.160 0.467
Cl 0.902 0.249 0.991
Cl 0.281 0.834 0.496
Cl 0.203 0.119 0.983
Cl 0.790 0.288 0.427
Cl 0.601 0.686 0.979
Cl 0.606 0.719 0.477
Cl 0.244 0.815 0.944
Cl 0.032 0.646 0.625
Cl 0.414 0.500 0.130
Cl 0.035 0.940 0.620
Cl 0.178 0.611 0.140
Cl 0.841 0.990 0.393
Cl 0.876 0.508 0.881
Cl 0.482 0.310 0.883
Cl 0.137 0.457 0.420
Ga has 2 to 4 Cl at 2.11–2.58 Å; Co has 0 to 5 Cl at 2.24–2.48 Å; Ga–Co contacts of 2.26–2.30 Å.
Volume 25.57 Å³/atom. Energy +7.7 meV/atom.

S19, with 40 atoms in the cell that was calculated:
P1; a 7.656, b 9.227, c 15.186, α 103.4, β 91.8, γ 110.4
Ga 0.464 0.514 0.512
Ga 0.774 0.830 0.385
Ga 0.935 0.768 0.192
Ga 0.408 0.844 0.264
Ga 0.580 0.706 0.079
Ga 0.790 0.057 0.234
Ga 0.386 0.340 0.916
Ga 0.577 0.218 0.746
Ga 0.175 0.971 0.774
Ga 0.005 0.219 0.798
Ga 0.212 0.083 0.612
Ga 0.353 0.458 0.726
Co 0.738 0.420 0.294
Co 0.662 0.790 0.235
Co 0.999 0.014 0.004
Co 0.292 0.225 0.763
Cl 0.889 0.650 0.422
Cl 0.028 0.171 0.156
Cl 0.200 0.954 0.309
Cl 0.096 0.825 0.074
Cl 0.537 0.524 0.231
Cl 0.581 0.164 0.187
Cl 0.661 0.876 0.989
Cl 0.999 0.550 0.204
Cl 0.497 0.741 0.481
Cl 0.283 0.538 0.008
Cl 0.899 0.275 0.360
Cl 0.194 0.442 0.569
Cl 0.328 0.164 0.007
Cl 0.461 0.335 0.392
Cl 0.878 0.413 0.778
Cl 0.435 0.086 0.524
Cl 0.990 0.825 0.855
Cl 0.110 0.805 0.630
Cl 0.653 0.544 0.632
Cl 0.711 0.026 0.712
Cl 0.898 0.198 0.934
Cl 0.947 0.043 0.511
Cl 0.380 0.704 0.785
Cl 0.686 0.505 0.991
Ga has 1 to 4 Cl at 2.15–2.61 Å; Co has 0 to 6 Cl at 2.28–2.63 Å; Ga–Co contacts of 2.20–2.32 Å.
Volume 24.26 Å³/atom. Energy +7.9 meV/atom.

S20, with 40 atoms in the cell that was calculated:
P1; a 7.634, b 9.587, c 15.209, α 107.7, β 90.1, γ 102.4
Ga 0.948 0.495 0.179
Ga 0.259 0.921 0.106
Ga 0.274 0.544 0.045
Ga 0.942 0.275 0.974
Ga 0.961 0.549 0.890
Ga 0.672 0.447 0.010
Ga 0.063 0.733 0.594
Ga 0.946 0.495 0.377
Ga 0.246 0.449 0.501
Ga 0.989 0.422 0.655
Ga 0.810 0.235 0.468
Ga 0.704 0.564 0.553
Co 0.316 0.117 0.543
Co 0.974 0.529 0.037
Co 0.089 0.949 0.870
Co 0.960 0.478 0.523
Cl 0.962 0.082 0.024
Cl 0.986 0.784 0.107
Cl 0.628 0.191 0.922
Cl 0.313 0.899 0.959
Cl 0.239 0.878 0.727
Cl 0.479 0.524 0.927
Cl 0.855 0.745 0.855
Cl 0.448 0.794 0.140
Cl 0.083 0.173 0.844
Cl 0.780 0.369 0.760
Cl 0.449 0.424 0.112
Cl 0.196 0.529 0.284
Cl 0.807 0.300 0.235
Cl 0.798 0.827 0.633
Cl 0.308 0.140 0.198
Cl 0.788 0.033 0.354
Cl 0.324 0.221 0.425
Cl 0.493 0.592 0.451
Cl 0.610 0.116 0.564
Cl 0.187 0.864 0.493
Cl 0.095 0.192 0.635
Cl 0.837 0.656 0.308
Cl 0.467 0.489 0.634
Cl 0.188 0.555 0.787
Ga has 2 to 4 Cl at 2.10–2.51 Å; Co has 0 to 5 Cl at 2.27–2.61 Å; Ga–Co contacts of 2.26–2.31 Å.
Volume 25.84 Å³/atom. Energy +8.0 meV/atom.

S21, with 40 atoms in the cell that was calculated:
P1; a 7.604, b 7.858, c 16.638, α 102.9, β 91.6, γ 99.4
Ga 0.083 0.794 0.981
Ga 0.436 0.344 0.717
Ga 0.675 0.438 0.882
Ga 0.751 0.136 0.716
Ga 0.748 0.437 0.613
Ga 0.040 0.482 0.770
Ga 0.743 0.726 0.765
Ga 0.914 0.510 0.228
Ga 0.206 0.646 0.389
Ga 0.186 0.300 0.282
Ga 0.517 0.667 0.294
Ga 0.212 0.853 0.232
Co 0.737 0.433 0.749
Co 0.469 0.998 0.506
Co 0.556 0.426 0.069
Co 0.221 0.570 0.248
Cl 0.306 0.082 0.632
Cl 0.890 0.958 0.970
Cl 0.912 0.629 0.559
Cl 0.966 0.523 0.989
Cl 0.761 0.015 0.580
Cl 0.957 0.964 0.757
Cl 0.216 0.757 0.862
Cl 0.549 0.624 0.980
Cl 0.548 0.303 0.503
Cl 0.246 0.513 0.669
Cl 0.538 0.904 0.751
Cl 0.232 0.324 0.824
Cl 0.739 0.277 0.135
Cl 0.158 0.931 0.436
Cl 0.567 0.209 0.943
Cl 0.407 0.688 0.500
Cl 0.290 0.908 0.079
Cl 0.409 0.132 0.279
Cl 0.700 0.692 0.179
Cl 0.091 0.351 0.416
Cl 0.278 0.420 0.117
Cl 0.723 0.507 0.338
Cl 0.991 0.038 0.229
Cl 0.643 0.928 0.380
Ga has 2 to 4 Cl at 2.13–2.74 Å; Co has 0 to 6 Cl at 2.27–2.53 Å; Ga–Co contacts of 2.25–2.31 Å.
Volume 23.85 Å³/atom. Energy +8.0 meV/atom.

S48, with 30 atoms in the cell that was calculated:
P1; a 9.135, b 9.452, c 9.845, α 89.4, β 71.5, γ 65.4
Ga 0.662 0.718 0.443
Ga 0.817 0.421 0.799
Ga 0.502 0.223 0.637
Ga 0.044 0.060 0.874
Ga 0.233 0.061 0.128
Ga 0.365 0.790 0.871
Ga 0.179 0.755 0.217
Ga 0.993 0.776 0.005
Ga 0.849 0.090 0.232
Co 0.109 0.928 0.055
Co 0.200 0.702 0.564
Co 0.415 0.273 0.251
Cl 0.602 0.033 0.330
Cl 0.180 0.200 0.335
Cl 0.416 0.597 0.694
Cl 0.536 0.887 0.723
Cl 0.475 0.098 0.028
Cl 0.807 0.188 0.458
Cl 0.304 0.425 0.489
Cl 0.278 0.491 0.135
Cl 0.861 0.643 0.127
Cl 0.873 0.482 0.588
Cl 0.604 0.615 0.959
Cl 0.057 0.318 0.852
Cl 0.160 0.972 0.630
Cl 0.762 0.214 0.826
Cl 0.667 0.323 0.180
Cl 0.986 0.771 0.443
Cl 0.379 0.728 0.328
Cl 0.972 0.722 0.787
Ga has 2 to 7 Cl at 2.11–3.32 Å (uncounted ones from 3.30); Co has 0 or 6 Cl at 2.41–2.54 Å; Ga–Co contacts of 2.24–2.32 Å.
Volume 24.19 Å³/atom. Energy +10.6 meV/atom.
By those neighbours, the Ga polyhedra share corners and edges with one another and form isolated groups and chains; the Co polyhedra share corners with one another and form isolated groups. All the bonds between cations and anions together form isolated groups and a three-dimensional network.

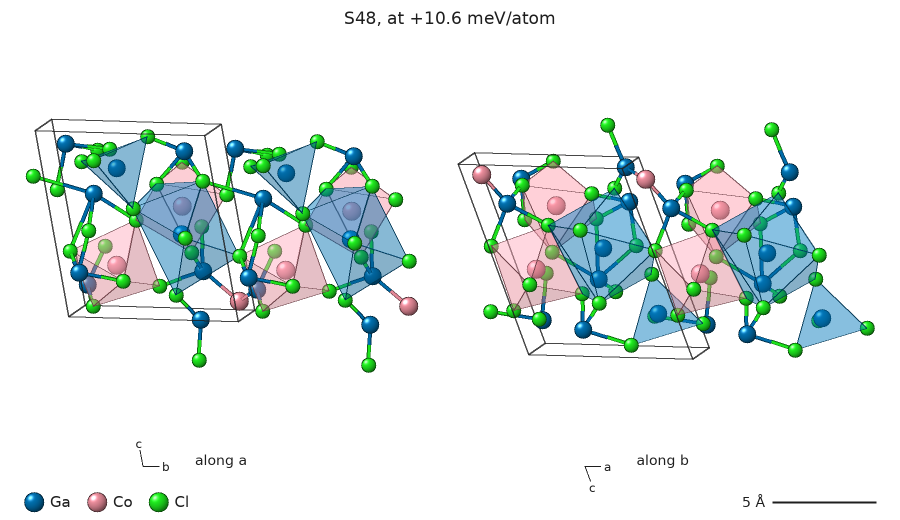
S48, at +10.6 meV/atom, seen along a (left) and along b (right), with its conventional cell outlined. Polyhedra are drawn round Ga and Co where four to nine neighbours enclose it.

S193, with 30 atoms in the cell that was calculated:
P1; a 8.728, b 9.749, c 10.823, α 67.7, β 78.7, γ 75.3
Ga 0.405 0.534 0.748
Ga 0.251 0.677 0.407
Ga 0.526 0.431 0.171
Ga 0.221 0.885 0.893
Ga 0.884 0.811 0.033
Ga 0.885 0.059 0.744
Ga 0.750 0.195 0.963
Ga 0.112 0.206 0.860
Ga 0.993 0.997 0.156
Co 0.973 0.019 0.942
Co 0.494 0.076 0.683
Co 0.822 0.063 0.437
Cl 0.909 0.213 0.216
Cl 0.814 0.600 0.129
Cl 0.343 0.902 0.676
Cl 0.292 0.631 0.982
Cl 0.163 0.364 0.937
Cl 0.528 0.173 0.103
Cl 0.557 0.170 0.445
Cl 0.992 0.143 0.525
Cl 0.722 0.447 0.893
Cl 0.504 0.599 0.423
Cl 0.122 0.687 0.597
Cl 0.159 0.556 0.319
Cl 0.440 0.963 0.926
Cl 0.236 0.920 0.259
Cl 0.850 0.866 0.356
Cl 0.640 0.243 0.711
Cl 0.760 0.900 0.689
Cl 0.255 0.278 0.654
Ga has 1 to 7 Cl at 2.11–3.43 Å (uncounted ones from 2.91); Co has 0 to 6 Cl at 2.28–2.61 Å; Ga–Co contacts of 2.17–2.31 Å.
Volume 27.31 Å³/atom. Energy +16.3 meV/atom.
By those neighbours, the Ga polyhedra share corners and edges with one another and form chains; the Co polyhedra share edges with one another and form isolated groups. All the bonds between cations and anions together form isolated groups and a three-dimensional network.

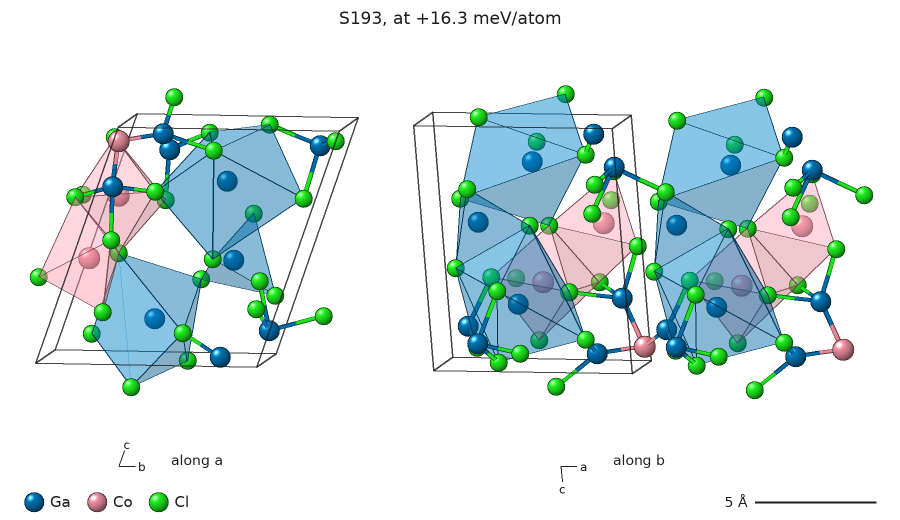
S193, at +16.3 meV/atom, seen along a (left) and along b (right), with its conventional cell outlined. Polyhedra are drawn round Ga and Co where four to nine neighbours enclose it.

S228, with 30 atoms in the cell that was calculated:
P1; a 9.279, b 9.831, c 10.491, α 85.1, β 65.7, γ 62.3
Ga 0.382 0.873 0.173
Ga 0.095 0.621 0.550
Ga 0.068 0.500 0.126
Ga 0.065 0.188 0.922
Ga 0.667 0.283 0.023
Ga 0.924 0.961 0.083
Ga 0.777 0.944 0.887
Ga 0.191 0.887 0.732
Ga 0.878 0.203 0.699
Co 0.924 0.076 0.883
Co 0.628 0.628 0.593
Co 0.837 0.230 0.394
Cl 0.400 0.292 0.128
Cl 0.532 0.950 0.893
Cl 0.356 0.630 0.749
Cl 0.754 0.822 0.121
Cl 0.078 0.184 0.146
Cl 0.622 0.508 0.097
Cl 0.714 0.495 0.383
Cl 0.073 0.169 0.459
Cl 0.210 0.319 0.842
Cl 0.302 0.389 0.485
Cl 0.954 0.669 0.784
Cl 0.897 0.691 0.462
Cl 0.158 0.774 0.118
Cl 0.193 0.793 0.495
Cl 0.741 0.090 0.312
Cl 0.783 0.474 0.721
Cl 0.663 0.219 0.631
Cl 0.454 0.893 0.584
Ga has 2 to 6 Cl at 2.11–3.33 Å (uncounted ones from 3.36); Co has 0 or 5 Cl at 2.30–2.63 Å; Ga–Co contacts of 2.23–2.30 Å.
Volume 25.53 Å³/atom. Energy +17.2 meV/atom.
By those neighbours, the Ga polyhedra share corners and edges with one another and form isolated groups and a three-dimensional network; the Co polyhedra share corners with one another and form isolated groups. All the bonds between cations and anions together form isolated groups and a three-dimensional network.

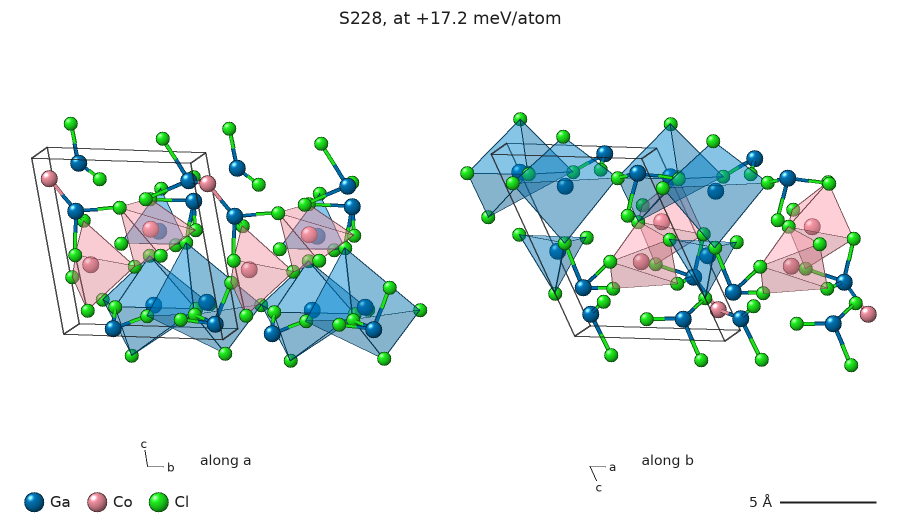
S228, at +17.2 meV/atom, seen along a (left) and along b (right), with its conventional cell outlined. Polyhedra are drawn round Ga and Co where four to nine neighbours enclose it.

S447, with 30 atoms in the cell that was calculated:
P1; a 9.250, b 9.363, c 9.950, α 107.0, β 101.1, γ 94.9
Ga 0.223 0.520 0.521
Ga 0.641 0.606 0.650
Ga 0.756 0.206 0.488
Ga 0.904 0.837 0.978
Ga 0.952 0.101 0.799
Ga 0.176 0.890 0.851
Ga 0.235 0.251 0.063
Ga 0.174 0.026 0.210
Ga 0.877 0.159 0.093
Co 0.059 0.044 0.996
Co 0.349 0.636 0.097
Co 0.612 0.383 0.109
Cl 0.785 0.968 0.597
Cl 0.643 0.791 0.851
Cl 0.273 0.671 0.874
Cl 0.215 0.854 0.634
Cl 0.910 0.625 0.019
Cl 0.990 0.313 0.743
Cl 0.858 0.387 0.253
Cl 0.468 0.272 0.231
Cl 0.170 0.156 0.431
Cl 0.540 0.396 0.666
Cl 0.487 0.661 0.485
Cl 0.600 0.635 0.167
Cl 0.867 0.606 0.622
Cl 0.758 0.003 0.193
Cl 0.667 0.190 0.928
Cl 0.198 0.497 0.190
Cl 0.362 0.353 0.928
Cl 0.346 0.876 0.264
Ga has 2 to 5 Cl at 2.15–3.31 Å (uncounted ones from 2.88); Co has 0 or 5 Cl at 2.28–2.72 Å; Ga–Co contacts of 2.23–2.29 Å.
Volume 26.65 Å³/atom. Energy +22.1 meV/atom.
By those neighbours, the Ga polyhedra share corners and edges with one another and form isolated groups; the Co polyhedra share edges with one another and form isolated groups. All the bonds between cations and anions together form isolated groups and sheets.

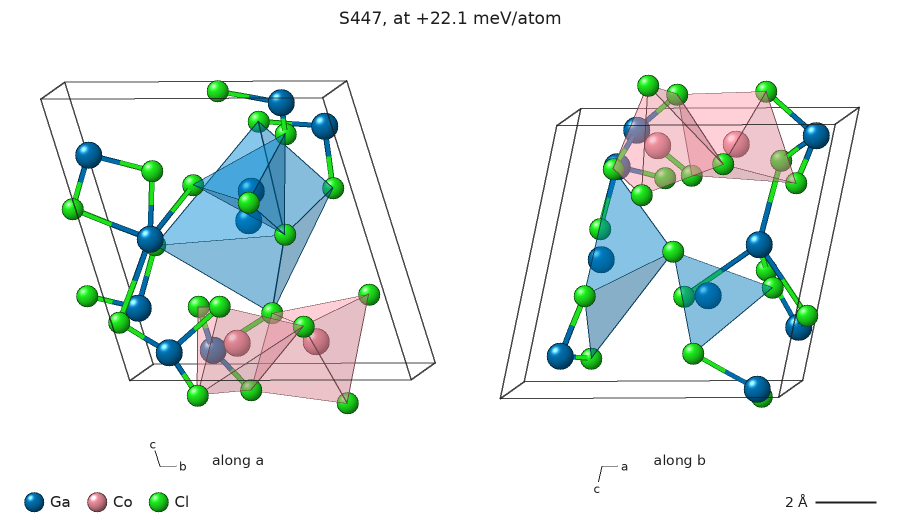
S447, at +22.1 meV/atom, seen along a (left) and along b (right), with its conventional cell outlined. Polyhedra are drawn round Ga and Co where four to nine neighbours enclose it.

The lowest state's formation energy from the elements is -0.991 eV per atom. It lies at +67.5 meV/atom against the lowest mixture of the competing phases that were tried. At 0 K in this potential, Ga3CoCl6 is unstable against decomposition into GaCo and GaCl3. In this potential, at 100, 200 and 300 K Ga3CoCl6 is unstable, and would split into Ga2CoCl8, Ga3Cl7 and GaCo; at 450 and 600 K it is unstable, and would split into GaCo and Ga2Cl6 gas; at 750 and 900 K it is unstable, and would split into GaCo and GaCl3 gas.
